# The orderings of FeCuNiO3 on framework F3

The nominal charges in FeCuNiO3 are Fe +2, Cu +2, Ni +2 and O -2. This lists ways in which its elements can be arranged on one framework, each relaxed, atoms and cell together. These energies come from a learned interatomic potential, not from DFT, and are for static structures at zero pressure.

Framework F3 was taken from state S214. In its cell of 54 atoms, Fe and Ni share sites, which gives 48620 arrangements. With the shared sites taken as alike it has space group R3m, and 6 symmetry operations map the cell on itself. 1282 distinct ones were relaxed. A lattice cluster expansion proposed most of them, by importance sampling, but every energy is the potential's own.

The mean cell, in Å and degrees: a 5.186, b 5.186, c 24.417, α 85.9, β 92.0, γ 120.0
Its other atoms, in fractional coordinates:
Cu 0.332 0.048 0.861
Cu 0.333 0.164 0.526
Cu 0.668 0.270 0.193
Cu 0.664 0.714 0.861
Cu 0.667 0.829 0.526
Cu 0.002 0.938 0.193
Cu 0.997 0.380 0.861
Cu 0.001 0.498 0.526
Cu 0.334 0.604 0.193
O 0.330 0.774 0.693
O 0.330 0.074 0.786
O 0.329 0.138 0.601
O 0.338 0.886 0.360
O 0.670 0.248 0.269
O 0.670 0.855 0.451
O 0.665 0.989 0.027
O 0.333 0.021 0.936
O 0.667 0.294 0.118
O 0.665 0.439 0.693
O 0.663 0.742 0.786
O 0.664 0.804 0.601
O 0.669 0.551 0.360
O 0.003 0.916 0.269
O 0.004 0.522 0.451
O 0.999 0.655 0.027
O 0.666 0.686 0.936
O 0.999 0.959 0.118
O 0.995 0.105 0.693
O 0.995 0.407 0.786
O 0.998 0.472 0.601
O 0.003 0.219 0.360
O 0.337 0.582 0.269
O 0.336 0.189 0.451
O 0.335 0.325 0.027
O 0.999 0.354 0.936
O 0.334 0.626 0.118
The shared sites:
1 0.664 0.125 0.640
2 0.663 0.087 0.748
3 0.670 0.902 0.307
4 0.670 0.201 0.413
5 0.333 0.675 0.974
6 0.333 0.972 0.080
7 0.997 0.792 0.639
8 0.996 0.754 0.747
9 0.003 0.569 0.307
10 0.003 0.868 0.412
11 0.666 0.341 0.975
12 0.666 0.639 0.080
13 0.330 0.458 0.640
14 0.329 0.420 0.747
15 0.337 0.236 0.307
16 0.337 0.535 0.412
17 0.999 0.008 0.975
18 0.000 0.306 0.080

Each line gives the elements on the shared sites in that order, the space group before relaxing if it isn't P1, the number of arrangements that symmetry makes the same as this one, the relaxed volume in Å³/atom, and the energy in meV per atom above the lowest state of FeCuNiO3 that the search found. These are the 100 lowest of the 1282, in no order.

Ni Fe Fe Ni Fe Ni Fe Ni Fe Ni Ni Fe Fe Ni Ni Fe Fe Ni, ×6, 10.51, +9.2
Fe Ni Fe Ni Ni Fe Fe Fe Ni Fe Fe Ni Ni Ni Fe Ni Fe Ni, ×6, 10.51, +9.2
Ni Fe Ni Fe Ni Ni Ni Ni Ni Ni Ni Fe Fe Fe Fe Fe Fe Fe, ×6, 10.51, +9.2
Fe Ni Fe Ni Fe Ni Ni Ni Fe Fe Fe Fe Fe Fe Ni Ni Ni Ni, ×6, 10.51, +9.2
Fe Ni Fe Ni Fe Fe Fe Fe Fe Fe Ni Ni Ni Ni Ni Ni Fe Ni, ×6, 10.51, +9.2
Fe Fe Ni Fe Fe Ni Ni Fe Fe Fe Ni Fe Ni Ni Ni Ni Ni Fe, ×6, 10.51, +9.2
Ni Fe Ni Fe Ni Fe Ni Fe Fe Fe Ni Fe Fe Ni Ni Ni Fe Ni, ×6, 10.51, +9.2
Fe Ni Fe Ni Fe Ni Ni Ni Fe Ni Ni Ni Fe Fe Ni Fe Fe Fe, ×6, 10.51, +9.2
Ni Fe Ni Fe Ni Fe Ni Ni Fe Ni Ni Ni Fe Fe Ni Fe Fe Fe, ×6, 10.51, +9.2
Fe Ni Fe Ni Fe Fe Fe Ni Fe Fe Fe Ni Ni Fe Ni Ni Ni Ni, ×6, 10.51, +9.2
Ni Fe Ni Ni Ni Ni Fe Ni Ni Fe Fe Fe Ni Fe Fe Fe Ni Fe, ×6, 10.51, +9.2
Ni Fe Fe Ni Ni Ni Fe Ni Ni Fe Fe Fe Ni Fe Ni Fe Ni Fe, ×6, 10.51, +9.2
Ni Fe Ni Fe Ni Ni Ni Fe Ni Fe Fe Fe Fe Ni Fe Ni Ni Fe, ×6, 10.51, +9.2
Fe Ni Ni Fe Fe Ni Fe Ni Fe Ni Fe Ni Ni Fe Fe Ni Ni Fe, ×6, 10.51, +9.2
Fe Ni Ni Ni Fe Ni Ni Fe Fe Fe Fe Ni Fe Ni Fe Ni Ni Fe, ×6, 10.51, +9.2
Ni Ni Ni Ni Fe Ni Ni Fe Fe Fe Ni Fe Fe Fe Ni Fe Ni Fe, ×6, 10.51, +9.2
Fe Fe Ni Fe Fe Fe Ni Fe Ni Fe Ni Ni Ni Ni Fe Ni Ni Fe, ×6, 10.51, +9.2
Fe Fe Fe Fe Ni Fe Ni Ni Ni Ni Fe Fe Ni Fe Ni Fe Ni Ni, ×6, 10.51, +9.2
Ni Ni Ni Ni Fe Ni Fe Fe Fe Fe Fe Ni Fe Ni Fe Ni Ni Fe, ×6, 10.51, +9.2
Fe Fe Fe Ni Ni Ni Ni Ni Ni Fe Fe Fe Ni Fe Ni Fe Ni Fe, ×6, 10.51, +9.2
Fe Fe Fe Fe Fe Ni Ni Ni Ni Ni Ni Ni Fe Ni Fe Ni Fe Fe, ×6, 10.51, +9.2
Ni Fe Fe Ni Ni Fe Fe Ni Ni Fe Fe Ni Ni Fe Ni Fe Ni Fe, ×6, 10.51, +9.2
Fe Fe Fe Fe Ni Ni Fe Ni Ni Ni Fe Ni Ni Ni Fe Ni Fe Fe, ×6, 10.51, +9.2
Fe Fe Fe Fe Fe Ni Fe Ni Fe Ni Ni Ni Ni Ni Ni Ni Fe Fe, ×6, 10.51, +9.2
Ni Ni Ni Ni Ni Fe Fe Fe Fe Fe Fe Ni Ni Fe Ni Fe Ni Fe, ×6, 10.51, +9.2
Ni Fe Ni Fe Fe Fe Ni Fe Fe Fe Ni Ni Fe Ni Ni Ni Ni Fe, ×6, 10.51, +9.2
Fe Ni Fe Ni Fe Ni Fe Ni Fe Ni Ni Ni Ni Fe Ni Fe Fe Fe, ×6, 10.51, +9.2
Fe Ni Fe Ni Fe Ni Ni Fe Ni Fe Ni Fe Ni Fe Ni Fe Ni Fe, ×6, 10.51, +9.2
Fe Ni Fe Ni Ni Fe Ni Fe Ni Fe Fe Ni Fe Ni Fe Ni Fe Ni, ×6, 10.51, +9.2
Fe Ni Ni Ni Fe Ni Fe Ni Fe Ni Ni Ni Ni Fe Fe Fe Fe Fe, ×6, 10.51, +9.2
Ni Fe Ni Fe Ni Fe Ni Fe Ni Ni Ni Fe Fe Ni Fe Fe Fe Ni, ×6, 10.51, +9.2
Fe Fe Ni Fe Fe Ni Fe Ni Fe Ni Ni Ni Ni Ni Fe Ni Fe Fe, ×6, 10.51, +9.2
Fe Ni Ni Ni Fe Ni Fe Ni Fe Ni Fe Fe Ni Fe Fe Fe Ni Ni, ×6, 10.51, +9.2
Fe Ni Fe Ni Fe Ni Fe Ni Fe Fe Fe Fe Ni Fe Ni Ni Ni Ni, ×6, 10.51, +9.2
Fe Ni Ni Ni Ni Fe Fe Fe Fe Ni Fe Ni Ni Ni Fe Fe Fe Ni, ×6, 10.51, +9.2
Ni Fe Fe Fe Ni Fe Ni Ni Ni Ni Ni Ni Fe Fe Ni Fe Fe Fe, ×6, 10.51, +9.2
Ni Fe Ni Fe Fe Ni Ni Fe Ni Fe Ni Fe Fe Ni Fe Ni Ni Fe, Cm, ×3, 10.51, +9.2
Fe Fe Fe Fe Fe Fe Fe Ni Ni Ni Fe Ni Ni Ni Fe Ni Ni Ni, ×6, 10.51, +9.2
Fe Fe Fe Fe Ni Fe Ni Fe Ni Ni Ni Fe Ni Ni Ni Fe Fe Ni, ×6, 10.51, +9.2
Fe Ni Fe Ni Fe Fe Fe Ni Ni Fe Fe Ni Ni Fe Fe Ni Ni Ni, ×6, 10.51, +9.2
Ni Fe Ni Fe Fe Fe Fe Ni Ni Ni Ni Fe Ni Fe Fe Fe Ni Ni, ×6, 10.51, +9.2
Fe Fe Ni Fe Fe Fe Ni Ni Fe Ni Fe Ni Fe Ni Fe Ni Ni Ni, ×6, 10.51, +9.2
Ni Fe Fe Fe Fe Ni Ni Fe Ni Fe Ni Fe Fe Ni Ni Ni Ni Fe, ×6, 10.51, +9.2
Fe Fe Fe Ni Ni Ni Fe Ni Fe Ni Fe Fe Ni Ni Ni Fe Fe Ni, ×6, 10.51, +9.2
Ni Fe Ni Fe Ni Fe Ni Ni Ni Ni Ni Ni Fe Fe Fe Fe Fe Fe, ×6, 10.51, +9.2
Ni Fe Fe Ni Ni Fe Fe Ni Ni Ni Fe Ni Fe Ni Fe Fe Fe Ni, ×6, 10.50, +9.2
Fe Fe Fe Fe Ni Fe Ni Fe Ni Fe Ni Fe Ni Ni Ni Ni Fe Ni, ×6, 10.51, +9.2
Fe Fe Ni Ni Ni Fe Ni Ni Fe Fe Fe Ni Ni Fe Ni Fe Ni Fe, ×6, 10.51, +9.2
Fe Fe Ni Ni Ni Fe Ni Fe Fe Fe Fe Ni Ni Ni Ni Fe Ni Fe, ×6, 10.51, +9.2
Ni Ni Fe Ni Ni Ni Fe Fe Ni Fe Fe Ni Fe Ni Fe Ni Fe Fe, ×6, 10.51, +9.2
Ni Fe Ni Fe Fe Fe Ni Fe Fe Ni Ni Fe Fe Ni Ni Fe Ni Ni, ×6, 10.51, +9.2
Fe Ni Fe Ni Fe Fe Ni Fe Fe Fe Fe Ni Fe Ni Ni Ni Ni Ni, ×6, 10.51, +9.2
Ni Fe Ni Fe Ni Fe Ni Fe Ni Ni Ni Ni Fe Ni Fe Fe Fe Fe, ×6, 10.51, +9.2
Fe Fe Ni Fe Fe Ni Fe Ni Fe Ni Fe Ni Ni Ni Fe Ni Ni Fe, ×6, 10.51, +9.2
Ni Fe Fe Fe Ni Fe Fe Ni Fe Ni Fe Ni Fe Ni Ni Ni Fe Ni, ×6, 10.51, +9.2
Ni Ni Fe Ni Fe Fe Fe Ni Ni Ni Ni Ni Fe Fe Fe Fe Fe Ni, ×6, 10.51, +9.2
Fe Ni Ni Ni Ni Ni Ni Fe Fe Fe Ni Fe Ni Fe Ni Fe Fe Fe, ×6, 10.51, +9.2
Ni Fe Fe Fe Ni Fe Ni Fe Ni Ni Fe Fe Fe Ni Ni Fe Ni Ni, ×6, 10.51, +9.2
Fe Fe Fe Ni Fe Fe Fe Ni Fe Fe Fe Ni Ni Ni Ni Ni Ni Ni, ×6, 10.51, +9.2
Fe Fe Fe Fe Ni Ni Ni Ni Fe Ni Fe Fe Fe Ni Ni Ni Fe Ni, ×6, 10.51, +9.2
Fe Ni Fe Fe Fe Ni Fe Ni Ni Ni Ni Ni Ni Fe Fe Ni Fe Fe, ×6, 10.51, +9.2
Fe Ni Fe Ni Ni Ni Ni Fe Fe Fe Fe Ni Fe Ni Ni Ni Fe Fe, ×6, 10.51, +9.2
Fe Fe Fe Ni Ni Ni Fe Ni Fe Ni Fe Ni Ni Ni Ni Fe Fe Fe, ×6, 10.51, +9.2
Fe Ni Fe Ni Fe Ni Fe Fe Fe Fe Ni Ni Ni Ni Ni Ni Fe Fe, ×6, 10.51, +9.2
Ni Fe Ni Fe Ni Ni Ni Fe Fe Ni Ni Fe Fe Ni Ni Fe Fe Fe, ×6, 10.51, +9.2
Fe Fe Ni Ni Ni Fe Ni Ni Fe Fe Fe Fe Ni Fe Ni Fe Ni Ni, ×6, 10.51, +9.2
Fe Fe Fe Fe Fe Fe Fe Ni Ni Ni Ni Ni Ni Ni Fe Ni Fe Ni, ×6, 10.51, +9.2
Fe Ni Ni Ni Ni Ni Ni Fe Fe Fe Fe Ni Fe Ni Fe Ni Fe Fe, ×6, 10.51, +9.2
Fe Ni Fe Ni Ni Fe Fe Ni Fe Ni Fe Ni Ni Fe Ni Fe Fe Ni, Cm, ×3, 10.51, +9.2
Fe Fe Fe Fe Ni Fe Fe Ni Fe Ni Fe Ni Ni Ni Ni Ni Fe Ni, ×6, 10.51, +9.2
Ni Fe Ni Fe Ni Ni Fe Fe Ni Fe Ni Fe Ni Ni Fe Ni Fe Fe, ×6, 10.51, +9.2
Fe Ni Ni Ni Fe Ni Fe Fe Fe Fe Fe Fe Ni Ni Fe Ni Ni Ni, ×6, 10.51, +9.2
Fe Ni Ni Ni Fe Fe Ni Fe Fe Fe Ni Fe Ni Fe Ni Fe Ni Ni, ×6, 10.51, +9.2
Fe Fe Fe Fe Ni Fe Ni Fe Ni Ni Ni Ni Ni Ni Ni Fe Fe Fe, ×6, 10.51, +9.2
Fe Fe Fe Fe Fe Fe Ni Ni Ni Ni Ni Ni Ni Fe Ni Fe Ni Fe, ×6, 10.51, +9.2
Fe Ni Ni Fe Ni Fe Ni Fe Ni Ni Ni Fe Ni Fe Fe Fe Fe Ni, ×6, 10.51, +9.2
Ni Fe Fe Fe Ni Fe Fe Ni Ni Ni Fe Ni Fe Ni Fe Ni Fe Ni, ×6, 10.51, +9.2
Ni Fe Ni Fe Fe Fe Ni Fe Ni Fe Ni Fe Fe Ni Fe Ni Ni Ni, ×6, 10.50, +9.2
Ni Fe Fe Ni Ni Fe Ni Ni Ni Fe Fe Fe Fe Fe Ni Fe Ni Ni, ×6, 10.51, +9.2
Fe Fe Fe Fe Fe Ni Ni Ni Fe Ni Ni Fe Fe Ni Ni Ni Fe Ni, ×6, 10.51, +9.2
Fe Ni Fe Ni Ni Ni Fe Ni Fe Ni Fe Fe Ni Fe Ni Fe Fe Ni, ×6, 10.51, +9.2
Fe Fe Ni Fe Ni Fe Ni Ni Fe Ni Ni Fe Ni Fe Ni Fe Fe Ni, ×6, 10.51, +9.2
Fe Ni Fe Ni Fe Ni Fe Ni Ni Fe Fe Ni Ni Fe Fe Ni Ni Fe, ×6, 10.51, +9.2
Ni Fe Ni Fe Ni Fe Fe Fe Ni Ni Ni Ni Ni Ni Fe Fe Fe Fe, ×6, 10.51, +9.2
Fe Ni Fe Fe Fe Ni Ni Fe Ni Ni Ni Fe Fe Ni Fe Ni Fe Ni, ×6, 10.51, +9.2
Ni Fe Ni Fe Ni Ni Fe Ni Fe Ni Fe Fe Ni Fe Ni Fe Ni Fe, ×6, 10.51, +9.2
Ni Fe Ni Fe Ni Fe Fe Ni Ni Fe Ni Fe Ni Fe Fe Ni Fe Ni, ×6, 10.50, +9.2
Fe Ni Ni Fe Fe Ni Fe Ni Fe Ni Ni Ni Ni Fe Fe Ni Fe Fe, ×6, 10.51, +9.2
Ni Ni Ni Ni Ni Ni Fe Fe Fe Fe Ni Fe Ni Fe Ni Fe Fe Fe, ×6, 10.51, +9.2
Fe Ni Fe Ni Fe Ni Ni Fe Fe Ni Ni Ni Fe Ni Ni Fe Fe Fe, ×6, 10.51, +9.2
Fe Ni Fe Ni Ni Fe Ni Ni Fe Ni Fe Ni Fe Fe Ni Fe Fe Ni, ×6, 10.51, +9.2
Ni Fe Fe Fe Ni Ni Ni Fe Ni Ni Ni Fe Fe Ni Ni Fe Fe Fe, ×6, 10.51, +9.2
Fe Ni Ni Ni Ni Fe Ni Fe Fe Fe Fe Fe Ni Fe Ni Fe Ni Ni, ×6, 10.51, +9.2
Ni Ni Fe Ni Ni Ni Fe Ni Fe Ni Fe Fe Fe Fe Ni Fe Fe Ni, ×6, 10.51, +9.2
Fe Fe Fe Ni Ni Fe Ni Ni Ni Fe Fe Fe Ni Fe Ni Fe Ni Ni, ×6, 10.51, +9.2
Ni Fe Fe Fe Ni Ni Ni Fe Ni Fe Ni Fe Fe Ni Ni Ni Fe Fe, ×6, 10.51, +9.2
Ni Fe Ni Fe Ni Ni Ni Fe Ni Ni Ni Fe Fe Ni Fe Fe Fe Fe, ×6, 10.51, +9.2
Fe Ni Fe Ni Fe Ni Ni Fe Fe Fe Fe Fe Fe Ni Ni Ni Ni Ni, ×6, 10.51, +9.2
Ni Fe Ni Fe Ni Fe Fe Ni Ni Ni Fe Ni Ni Fe Fe Fe Ni Fe, ×6, 10.51, +9.2
Ni Fe Ni Fe Ni Ni Fe Ni Fe Ni Fe Fe Fe Ni Fe Ni Fe Ni, ×6, 10.51, +9.2

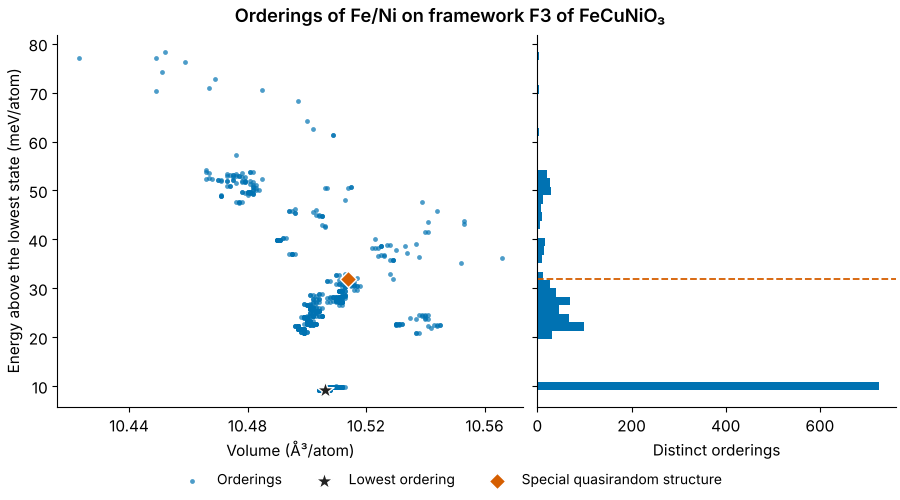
A sample of 1,282 orderings of Fe/Ni in the 54-atom cell of framework F3, weighted towards low energies, lies from +9.2 to +78.4 meV/atom once relaxed. The special quasirandom structure lies at +31.9.
